# Thermal conductivity of the lattice: SmMgScInF11, polymorph F1

The DFT runs are in VASP (r²SCAN+rVV10).

The nominal charges in SmMgScInF11 are Sm +3, Mg +2, Sc +3, In +3 and F -1.

The phonons here are calculated in the learned interatomic potential that was used for the structure search.

Phonons carry heat in two ways. Each mode travels as a particle until it is scattered, which gives κ = Σ c·v·v·τ/V from its heat capacity c, group velocity v and lifetime τ. Where branches lie closer together than their widths, heat also passes between them like a wave. That second part, the coherence, comes from the terms of the Green–Kubo formula that join two different branches at one wave vector, each weighted by a Lorentzian of their difference in frequency with the sum of their widths. It is negligible in simple crystals, but its share grows with temperature, and it can dominate in large or soft cells. Both need the modes' widths, and so the cubic part of the energy.

Polymorph F1's values are those of ordering F1-1 (C2/c, 60 atoms) alone. It stands for 100% of the weight at 300 K, which is its own and that of any other orderings that weren't calculated and are assigned to it. It is periodic, so disorder among the sites isn't included.

## Polymorph F1

The structure (60 atoms in the primitive cell) is at rest in the potential, and its harmonic constants come from a supercell of 3360 atoms.

### How anharmonic it is

Six supercells were drawn at each temperature from the harmonic phonons' own distribution of displacements, with zero-point motion and without modes under 0.3 THz. The measure is the rms of the force that the harmonic constants miss, over the rms of the whole force. The test's supercell is smaller than the phonons', and has harmonic constants of its own. Perturbation theory is taken here to be rough where that passes 0.4.

| T (K) | All atoms | F | Mg | Sc | In | Sm |
| --- | --- | --- | --- | --- | --- | --- |
| 100 | 0.196 | 0.181 | 0.244 | 0.202 | 0.226 | 0.187 |
| 300 | 0.269 | 0.254 | 0.286 | 0.280 | 0.311 | 0.268 |
| 600 | 0.372 | 0.365 | 0.457 | 0.325 | 0.384 | 0.351 |

### Third-order force constants

Each atom of the primitive cell was moved by ±0.03 Å along each axis, together with each atom within 5.17 Å of it, in a supercell of 240 atoms. That took 99,936 supercells. From the force F on a third atom, Φ = −[F(+,+) − F(+,−) − F(−,+) + F(−,−)]/(4h²), where h is the step. The constants were kept for the 61,548 ordered sets of three atoms, the first in the primitive cell, that all lie within that range of one another. They should not depend on the order of the three, and averaging over the orders changed them by 0.55%. They should also sum to zero over any one atom, since moving the whole crystal costs nothing. The cut-off breaks that rule slightly, and restoring it changed them by 1.14%.

### Widths

A mode decays into two others, or merges with one, at a rate given by the golden rule, and its width is that rate over 2π. The sum runs over a mesh of 48 wave vectors, of which 21 are distinct, with tetrahedra for the conservation of energy. Natural isotopes add a width that doesn't depend on temperature. Widths here are full widths in THz, and a lifetime is τ = 1/(2π × width). These are the optical modes at Γ. The rule fails for a mode that is wider than its frequency, and overstates the isotopes' width in a flat branch. No separate long-range electric term is added to the phonons, so the splitting of longitudinal from transverse optical modes is missing at Γ and rough near it.

| Mode | THz | Width at 100 K | 300 K | 600 K | From isotopes | Lifetime at 300 K (ps) |
| --- | --- | --- | --- | --- | --- | --- |
| 4 | 1.10 | 0.0316 | 0.1223 | 0.2528 | 0.0000 | 1.30 |
| 5 | 1.86 | 0.0072 | 0.0319 | 0.0675 | 0.0001 | 4.96 |
| 6 | 2.01 | 0.0204 | 0.0849 | 0.1773 | 0.0000 | 1.87 |
| 7 | 2.06 | 0.0111 | 0.0506 | 0.1079 | 0.0002 | 3.13 |
| 8 | 2.08 | 0.0099 | 0.0457 | 0.0976 | 0.0002 | 3.46 |
| 9 | 2.28 | 0.0131 | 0.0572 | 0.1202 | 0.0003 | 2.77 |
| 10 | 2.31 | 0.0138 | 0.0609 | 0.1294 | 0.0003 | 2.60 |
| 11 | 2.33 | 0.0108 | 0.0482 | 0.1025 | 0.0004 | 3.28 |
| 12 | 2.47 | 0.0280 | 0.1148 | 0.2390 | 0.0001 | 1.39 |
| 13 | 2.59 | 0.0175 | 0.0752 | 0.1588 | 0.0001 | 2.12 |
| 14 | 2.65 | 0.0184 | 0.0796 | 0.1677 | 0.0003 | 1.99 |
| 15 | 2.70 | 0.0138 | 0.0636 | 0.1361 | 0.0003 | 2.49 |
| 16 | 2.74 | 0.0288 | 0.1086 | 0.2248 | 0.0003 | 1.46 |
| 17 | 3.07 | 0.0194 | 0.0846 | 0.1783 | 0.0003 | 1.88 |
| 18 | 3.15 | 0.0238 | 0.1034 | 0.2178 | 0.0000 | 1.54 |
| 19 | 3.23 | 0.0192 | 0.0865 | 0.1836 | 0.0001 | 1.84 |
| 20 | 3.34 | 0.0157 | 0.0740 | 0.1589 | 0.0006 | 2.13 |
| 21 | 3.37 | 0.0191 | 0.0817 | 0.1746 | 0.0004 | 1.94 |
| 22 | 3.38 | 0.0230 | 0.1056 | 0.2250 | 0.0000 | 1.51 |
| 23 | 3.49 | 0.0145 | 0.0676 | 0.1439 | 0.0001 | 2.35 |
| 24 | 3.52 | 0.0208 | 0.0957 | 0.2042 | 0.0003 | 1.66 |
| 25 | 3.56 | 0.0331 | 0.1242 | 0.2569 | 0.0000 | 1.28 |
| 26 | 3.70 | 0.0205 | 0.0963 | 0.2054 | 0.0002 | 1.65 |
| 27 | 3.74 | 0.0227 | 0.0969 | 0.2049 | 0.0000 | 1.64 |
| 28 | 3.82 | 0.0178 | 0.0846 | 0.1813 | 0.0001 | 1.88 |
| 29 | 3.83 | 0.0199 | 0.0883 | 0.1882 | 0.0000 | 1.80 |
| 30 | 3.96 | 0.0192 | 0.0801 | 0.1688 | 0.0001 | 1.98 |
| 31 | 3.97 | 0.0199 | 0.0862 | 0.1820 | 0.0002 | 1.84 |
| 32 | 4.01 | 0.0200 | 0.0822 | 0.1723 | 0.0001 | 1.93 |
| 33 | 4.03 | 0.0270 | 0.1117 | 0.2349 | 0.0002 | 1.42 |
| 34 | 4.12 | 0.0298 | 0.1213 | 0.2548 | 0.0005 | 1.31 |
| 35 | 4.19 | 0.0365 | 0.1454 | 0.3046 | 0.0003 | 1.09 |
| 36 | 4.22 | 0.0219 | 0.0926 | 0.1945 | 0.0001 | 1.72 |
| 37 | 4.36 | 0.0306 | 0.1232 | 0.2590 | 0.0003 | 1.29 |
| 38 | 4.43 | 0.0355 | 0.1447 | 0.3054 | 0.0005 | 1.10 |
| 39 | 4.45 | 0.0219 | 0.0891 | 0.1868 | 0.0001 | 1.79 |
| 40 | 4.53 | 0.0370 | 0.1542 | 0.3250 | 0.0000 | 1.03 |
| 41 | 4.55 | 0.0294 | 0.1179 | 0.2480 | 0.0008 | 1.34 |
| 42 | 4.56 | 0.0332 | 0.1428 | 0.3032 | 0.0002 | 1.11 |
| 43 | 4.58 | 0.0235 | 0.0999 | 0.2108 | 0.0001 | 1.59 |
| 44 | 4.68 | 0.0215 | 0.0928 | 0.1983 | 0.0004 | 1.71 |
| 45 | 4.70 | 0.0358 | 0.1541 | 0.3273 | 0.0001 | 1.03 |
| 46 | 4.73 | 0.0218 | 0.0889 | 0.1876 | 0.0002 | 1.79 |
| 47 | 4.74 | 0.0258 | 0.1111 | 0.2345 | 0.0003 | 1.43 |
| 48 | 4.76 | 0.0270 | 0.1215 | 0.2588 | 0.0001 | 1.31 |
| 49 | 4.88 | 0.0310 | 0.1231 | 0.2576 | 0.0005 | 1.29 |
| 50 | 5.01 | 0.0582 | 0.2441 | 0.5143 | 0.0029 | 0.644 |
| 51 | 5.05 | 0.0275 | 0.1208 | 0.2562 | 0.0002 | 1.32 |
| 52 | 5.07 | 0.0357 | 0.1422 | 0.2988 | 0.0007 | 1.11 |
| 53 | 5.14 | 0.0554 | 0.2509 | 0.5319 | 0.0005 | 0.633 |
| 54 | 5.23 | 0.0480 | 0.2082 | 0.4405 | 0.0025 | 0.755 |
| 55 | 5.24 | 0.0927 | 0.3928 | 0.8259 | 0.0061 | 0.399 |
| 56 | 5.36 | 0.0315 | 0.1242 | 0.2614 | 0.0005 | 1.28 |
| 57 | 5.36 | 0.0460 | 0.1783 | 0.3747 | 0.0017 | 0.884 |
| 58 | 5.45 | 0.0347 | 0.1423 | 0.3025 | 0.0001 | 1.12 |
| 59 | 5.47 | 0.0541 | 0.1858 | 0.3851 | 0.0006 | 0.854 |
| 60 | 5.52 | 0.0762 | 0.2911 | 0.6072 | 0.0022 | 0.543 |
| 61 | 5.53 | 0.0332 | 0.1262 | 0.2682 | 0.0007 | 1.25 |
| 62 | 5.57 | 0.0322 | 0.1340 | 0.2839 | 0.0004 | 1.18 |
| 63 | 5.63 | 0.0378 | 0.1328 | 0.2745 | 0.0008 | 1.19 |
| 64 | 5.68 | 0.0490 | 0.1904 | 0.4024 | 0.0003 | 0.835 |
| 65 | 5.77 | 0.0516 | 0.1849 | 0.3825 | 0.0001 | 0.860 |
| 66 | 5.87 | 0.0898 | 0.3591 | 0.7546 | 0.0005 | 0.443 |
| 67 | 5.90 | 0.0517 | 0.2266 | 0.4834 | 0.0002 | 0.702 |
| 68 | 5.91 | 0.0401 | 0.1771 | 0.3805 | 0.0000 | 0.899 |
| 69 | 5.93 | 0.0547 | 0.1918 | 0.3978 | 0.0003 | 0.828 |
| 70 | 6.06 | 0.0520 | 0.1860 | 0.3855 | 0.0001 | 0.855 |
| 71 | 6.09 | 0.0369 | 0.1437 | 0.3012 | 0.0004 | 1.10 |
| 72 | 6.10 | 0.0411 | 0.1705 | 0.3606 | 0.0001 | 0.933 |
| 73 | 6.15 | 0.0581 | 0.2038 | 0.4221 | 0.0003 | 0.780 |
| 74 | 6.31 | 0.0564 | 0.2015 | 0.4173 | 0.0000 | 0.790 |
| 75 | 6.45 | 0.0492 | 0.1846 | 0.3875 | 0.0001 | 0.861 |
| 76 | 6.52 | 0.0301 | 0.1192 | 0.2499 | 0.0001 | 1.33 |
| 77 | 6.52 | 0.0807 | 0.2965 | 0.6161 | 0.0006 | 0.536 |
| 78 | 6.69 | 0.0675 | 0.2453 | 0.5104 | 0.0001 | 0.649 |
| 79 | 6.88 | 0.0592 | 0.1926 | 0.3946 | 0.0001 | 0.826 |
| 80 | 6.90 | 0.0628 | 0.2116 | 0.4352 | 0.0051 | 0.735 |
| 81 | 6.92 | 0.0666 | 0.2277 | 0.4693 | 0.0002 | 0.698 |
| 82 | 6.98 | 0.0692 | 0.2361 | 0.4869 | 0.0019 | 0.669 |
| 83 | 7.08 | 0.0542 | 0.1831 | 0.3769 | 0.0000 | 0.869 |
| 84 | 7.16 | 0.0646 | 0.2152 | 0.4429 | 0.0039 | 0.726 |
| 85 | 7.30 | 0.0734 | 0.2272 | 0.4626 | 0.0001 | 0.700 |
| 86 | 7.33 | 0.0693 | 0.2476 | 0.5160 | 0.0002 | 0.642 |
| 87 | 7.49 | 0.0743 | 0.2564 | 0.5317 | 0.0002 | 0.620 |
| 88 | 7.58 | 0.0722 | 0.2421 | 0.4995 | 0.0000 | 0.657 |
| 89 | 7.60 | 0.0957 | 0.3248 | 0.6684 | 0.0001 | 0.490 |
| 90 | 7.65 | 0.0599 | 0.2068 | 0.4280 | 0.0004 | 0.768 |
| 91 | 7.78 | 0.0653 | 0.2201 | 0.4536 | 0.0003 | 0.722 |
| 92 | 7.87 | 0.0759 | 0.2631 | 0.5456 | 0.0006 | 0.603 |
| 93 | 7.89 | 0.1126 | 0.3879 | 0.8055 | 0.0001 | 0.410 |
| 94 | 8.04 | 0.0648 | 0.2005 | 0.4090 | 0.0000 | 0.794 |
| 95 | 8.10 | 0.0908 | 0.3033 | 0.6258 | 0.0001 | 0.525 |
| 96 | 8.15 | 0.0972 | 0.3549 | 0.7448 | 0.0002 | 0.448 |
| 97 | 8.34 | 0.1280 | 0.4169 | 0.8584 | 0.0007 | 0.381 |
| 98 | 8.39 | 0.0722 | 0.2286 | 0.4673 | 0.0024 | 0.689 |
| 99 | 8.41 | 0.0883 | 0.2849 | 0.5846 | 0.0026 | 0.554 |
| 100 | 8.41 | 0.0837 | 0.2765 | 0.5698 | 0.0000 | 0.576 |
| 101 | 8.49 | 0.1083 | 0.3671 | 0.7607 | 0.0006 | 0.433 |
| 102 | 8.52 | 0.1113 | 0.3565 | 0.7325 | 0.0026 | 0.443 |
| 103 | 8.53 | 0.0986 | 0.3272 | 0.6781 | 0.0000 | 0.486 |
| 104 | 8.76 | 0.1197 | 0.3732 | 0.7618 | 0.0001 | 0.426 |
| 105 | 9.00 | 0.1075 | 0.3218 | 0.6532 | 0.0001 | 0.494 |
| 106 | 9.02 | 0.1006 | 0.3244 | 0.6655 | 0.0001 | 0.491 |
| 107 | 9.04 | 0.1071 | 0.3306 | 0.6749 | 0.0002 | 0.481 |
| 108 | 9.13 | 0.1050 | 0.3303 | 0.6758 | 0.0006 | 0.481 |
| 109 | 9.28 | 0.0845 | 0.2733 | 0.5613 | 0.0001 | 0.582 |
| 110 | 9.46 | 0.1092 | 0.3457 | 0.7081 | 0.0002 | 0.460 |
| 111 | 9.46 | 0.0981 | 0.2882 | 0.5833 | 0.0008 | 0.551 |
| 112 | 9.61 | 0.1760 | 0.4590 | 0.9104 | 0.0092 | 0.340 |
| 113 | 9.88 | 0.0913 | 0.2606 | 0.5250 | 0.0003 | 0.610 |
| 114 | 10.00 | 0.1543 | 0.4042 | 0.8045 | 0.0022 | 0.392 |
| 115 | 10.06 | 0.1321 | 0.3593 | 0.7192 | 0.0001 | 0.443 |
| 116 | 10.07 | 0.1732 | 0.4843 | 0.9751 | 0.0000 | 0.329 |
| 117 | 10.14 | 0.1413 | 0.3823 | 0.7652 | 0.0000 | 0.416 |
| 118 | 10.39 | 0.1031 | 0.2794 | 0.5602 | 0.0005 | 0.569 |
| 119 | 10.60 | 0.1183 | 0.3248 | 0.6537 | 0.0116 | 0.473 |
| 120 | 10.75 | 0.1225 | 0.3421 | 0.6884 | 0.0019 | 0.463 |
| 121 | 10.76 | 0.1633 | 0.4252 | 0.8458 | 0.0004 | 0.374 |
| 122 | 10.84 | 0.1376 | 0.3988 | 0.8081 | 0.0041 | 0.395 |
| 123 | 10.90 | 0.1159 | 0.3014 | 0.6017 | 0.0199 | 0.495 |
| 124 | 11.13 | 0.1845 | 0.4948 | 0.9886 | 0.0072 | 0.317 |
| 125 | 11.15 | 0.3507 | 0.8326 | 1.6335 | 0.0001 | 0.191 |
| 126 | 11.23 | 0.1775 | 0.4797 | 0.9585 | 0.0039 | 0.329 |
| 127 | 11.34 | 0.1302 | 0.3251 | 0.6428 | 0.0075 | 0.478 |
| 128 | 11.42 | 0.1992 | 0.4932 | 0.9735 | 0.0032 | 0.321 |
| 129 | 11.45 | 0.1505 | 0.3915 | 0.7808 | 0.0009 | 0.406 |
| 130 | 11.46 | 0.1158 | 0.3014 | 0.6016 | 0.0012 | 0.526 |
| 131 | 11.61 | 0.1375 | 0.3646 | 0.7279 | 0.0127 | 0.422 |
| 132 | 11.68 | 0.1283 | 0.3074 | 0.6030 | 0.0000 | 0.518 |
| 133 | 11.82 | 0.1076 | 0.2951 | 0.5926 | 0.0053 | 0.530 |
| 134 | 11.83 | 0.1304 | 0.3628 | 0.7302 | 0.0235 | 0.412 |
| 135 | 11.98 | 0.1396 | 0.3556 | 0.7057 | 0.0000 | 0.448 |
| 136 | 12.05 | 0.1114 | 0.2908 | 0.5803 | 0.0009 | 0.546 |
| 137 | 12.07 | 0.1200 | 0.3096 | 0.6187 | 0.0064 | 0.504 |
| 138 | 12.14 | 0.1927 | 0.4695 | 0.9242 | 0.0001 | 0.339 |
| 139 | 12.17 | 0.3604 | 0.8205 | 1.5954 | 0.0020 | 0.194 |
| 140 | 12.43 | 0.2034 | 0.4985 | 0.9797 | 0.0090 | 0.314 |
| 141 | 12.48 | 0.1763 | 0.4854 | 0.9752 | 0.0078 | 0.323 |
| 142 | 12.53 | 0.1007 | 0.2695 | 0.5368 | 0.0106 | 0.568 |
| 143 | 12.58 | 0.1977 | 0.4529 | 0.8805 | 0.0003 | 0.351 |
| 144 | 12.58 | 0.2059 | 0.4795 | 0.9355 | 0.0006 | 0.332 |
| 145 | 13.11 | 0.1780 | 0.3957 | 0.7647 | 0.0007 | 0.402 |
| 146 | 13.13 | 0.1577 | 0.3600 | 0.6989 | 0.0004 | 0.442 |
| 147 | 13.14 | 0.2463 | 0.5470 | 1.0562 | 0.0000 | 0.291 |
| 148 | 13.17 | 0.1783 | 0.4316 | 0.8483 | 0.0000 | 0.369 |
| 149 | 13.25 | 0.1668 | 0.4283 | 0.8519 | 0.0003 | 0.371 |
| 150 | 13.32 | 0.1501 | 0.3697 | 0.7276 | 0.0003 | 0.430 |
| 151 | 13.52 | 0.1381 | 0.3339 | 0.6571 | 0.0144 | 0.457 |
| 152 | 13.69 | 0.2092 | 0.4855 | 0.9476 | 0.0000 | 0.328 |
| 153 | 13.85 | 0.1807 | 0.4339 | 0.8514 | 0.0027 | 0.365 |
| 154 | 13.89 | 0.1662 | 0.3765 | 0.7304 | 0.0170 | 0.404 |
| 155 | 13.94 | 0.1882 | 0.4212 | 0.8150 | 0.0156 | 0.364 |
| 156 | 14.14 | 0.2251 | 0.4980 | 0.9591 | 0.0024 | 0.318 |
| 157 | 14.17 | 0.2199 | 0.5118 | 0.9977 | 0.0000 | 0.311 |
| 158 | 14.50 | 0.2509 | 0.5494 | 1.0544 | 0.0077 | 0.286 |
| 159 | 14.56 | 0.1288 | 0.2821 | 0.5422 | 0.0000 | 0.564 |
| 160 | 14.67 | 0.1524 | 0.3384 | 0.6522 | 0.0002 | 0.470 |
| 161 | 14.71 | 0.1942 | 0.4486 | 0.8720 | 0.0028 | 0.353 |
| 162 | 15.20 | 0.2175 | 0.4677 | 0.8966 | 0.0010 | 0.340 |
| 163 | 15.40 | 0.2550 | 0.5511 | 1.0563 | 0.0041 | 0.287 |
| 164 | 15.57 | 0.2842 | 0.6186 | 1.1869 | 0.0002 | 0.257 |
| 165 | 16.11 | 0.2937 | 0.5845 | 1.0981 | 0.0000 | 0.272 |
| 166 | 16.12 | 0.2402 | 0.4957 | 0.9400 | 0.0002 | 0.321 |
| 167 | 16.15 | 0.2113 | 0.4170 | 0.7827 | 0.0000 | 0.382 |
| 168 | 16.40 | 0.2432 | 0.4562 | 0.8478 | 0.0000 | 0.349 |
| 169 | 16.44 | 0.2607 | 0.5011 | 0.9342 | 0.0003 | 0.317 |
| 170 | 16.96 | 0.3974 | 0.7355 | 1.3606 | 0.0006 | 0.216 |
| 171 | 17.16 | 0.2513 | 0.4773 | 0.8871 | 0.0001 | 0.333 |
| 172 | 17.19 | 0.2125 | 0.3854 | 0.7098 | 0.0000 | 0.413 |
| 173 | 17.38 | 0.3729 | 0.6896 | 1.2726 | 0.0000 | 0.231 |
| 174 | 17.73 | 0.2790 | 0.5164 | 0.9532 | 0.0045 | 0.306 |
| 175 | 17.75 | 0.3166 | 0.5879 | 1.0854 | 0.0045 | 0.269 |
| 176 | 17.85 | 0.1705 | 0.3140 | 0.5784 | 0.0000 | 0.507 |
| 177 | 17.89 | 0.2103 | 0.4127 | 0.7724 | 0.0000 | 0.386 |
| 178 | 18.30 | 0.1726 | 0.3181 | 0.5871 | 0.0000 | 0.500 |
| 179 | 18.60 | 0.3062 | 0.5534 | 1.0144 | 0.0257 | 0.275 |
| 180 | 18.78 | 0.2617 | 0.4544 | 0.8258 | 0.0226 | 0.334 |

Over the whole mesh at 300 K, with the branches numbered by frequency and the means weighted by heat capacity:

| Branch | Mean THz | Heat capacity (kJ/(m³ K)) | Mean speed (km/s) | Mean width (THz) | Particle conductivity (mW/(m K)) |
| --- | --- | --- | --- | --- | --- |
| 1 | 1.35 | 17.4 | 1.745 | 0.0455 | 283.7 |
| 2 | 1.50 | 17.4 | 1.553 | 0.0629 | 238.5 |
| 3 | 1.69 | 17.3 | 1.330 | 0.0647 | 35.8 |
| 4 | 1.78 | 17.7 | 1.443 | 0.0477 | 84.5 |
| 5 | 1.95 | 17.7 | 0.728 | 0.0523 | 19.4 |
| 6 | 2.06 | 17.7 | 1.163 | 0.0533 | 53.9 |
| 7 | 2.21 | 17.6 | 0.953 | 0.0656 | 26.0 |
| 8 | 2.26 | 17.6 | 0.929 | 0.0688 | 25.2 |
| 9 | 2.37 | 17.6 | 0.805 | 0.0632 | 15.8 |
| 10 | 2.43 | 17.6 | 0.570 | 0.0765 | 6.3 |
| 11 | 2.54 | 17.6 | 0.757 | 0.0814 | 15.7 |
| 12 | 2.61 | 17.6 | 0.702 | 0.0766 | 8.7 |
| 13 | 2.69 | 17.6 | 0.683 | 0.0803 | 9.2 |
| 14 | 2.76 | 17.5 | 0.552 | 0.0849 | 4.3 |
| 15 | 2.85 | 17.5 | 0.476 | 0.0889 | 3.2 |
| 16 | 2.91 | 17.5 | 0.593 | 0.0832 | 5.3 |
| 17 | 3.05 | 17.5 | 0.516 | 0.0867 | 3.8 |
| 18 | 3.10 | 17.5 | 0.502 | 0.0878 | 3.8 |
| 19 | 3.20 | 17.4 | 0.381 | 0.0925 | 2.0 |
| 20 | 3.24 | 17.4 | 0.520 | 0.0924 | 4.8 |
| 21 | 3.31 | 17.4 | 0.417 | 0.0946 | 2.7 |
| 22 | 3.39 | 17.4 | 0.420 | 0.0950 | 2.4 |
| 23 | 3.47 | 17.4 | 0.426 | 0.0921 | 2.7 |
| 24 | 3.53 | 17.4 | 0.413 | 0.0945 | 2.2 |
| 25 | 3.59 | 17.3 | 0.538 | 0.0955 | 3.9 |
| 26 | 3.62 | 17.3 | 0.446 | 0.0960 | 2.6 |
| 27 | 3.71 | 17.3 | 0.360 | 0.0974 | 1.6 |
| 28 | 3.77 | 17.3 | 0.568 | 0.0955 | 4.0 |
| 29 | 3.85 | 17.3 | 0.455 | 0.0950 | 2.7 |
| 30 | 3.91 | 17.3 | 0.351 | 0.1004 | 1.4 |
| 31 | 3.99 | 17.2 | 0.422 | 0.1058 | 2.2 |
| 32 | 4.03 | 17.2 | 0.382 | 0.1027 | 1.8 |
| 33 | 4.09 | 17.2 | 0.438 | 0.1051 | 2.2 |
| 34 | 4.13 | 17.2 | 0.446 | 0.1078 | 2.2 |
| 35 | 4.21 | 17.2 | 0.363 | 0.1157 | 1.8 |
| 36 | 4.26 | 17.1 | 0.404 | 0.1173 | 1.8 |
| 37 | 4.33 | 17.1 | 0.438 | 0.1244 | 1.9 |
| 38 | 4.37 | 17.1 | 0.313 | 0.1221 | 1.1 |
| 39 | 4.42 | 17.1 | 0.413 | 0.1178 | 1.7 |
| 40 | 4.45 | 17.1 | 0.380 | 0.1202 | 1.5 |
| 41 | 4.53 | 17.1 | 0.317 | 0.1238 | 1.0 |
| 42 | 4.56 | 17.1 | 0.364 | 0.1225 | 1.4 |
| 43 | 4.64 | 17.0 | 0.389 | 0.1235 | 1.5 |
| 44 | 4.66 | 17.0 | 0.399 | 0.1252 | 1.4 |
| 45 | 4.72 | 17.0 | 0.410 | 0.1289 | 1.6 |
| 46 | 4.76 | 17.0 | 0.356 | 0.1269 | 1.2 |
| 47 | 4.81 | 17.0 | 0.359 | 0.1292 | 1.4 |
| 48 | 4.84 | 17.0 | 0.301 | 0.1392 | 0.8 |
| 49 | 4.90 | 16.9 | 0.308 | 0.1385 | 0.9 |
| 50 | 4.93 | 16.9 | 0.316 | 0.1424 | 0.9 |
| 51 | 4.99 | 16.9 | 0.362 | 0.1468 | 1.2 |
| 52 | 5.02 | 16.9 | 0.395 | 0.1507 | 1.2 |
| 53 | 5.09 | 16.9 | 0.283 | 0.1684 | 0.5 |
| 54 | 5.13 | 16.9 | 0.315 | 0.1585 | 0.7 |
| 55 | 5.19 | 16.8 | 0.394 | 0.1857 | 0.9 |
| 56 | 5.23 | 16.8 | 0.388 | 0.1749 | 1.1 |
| 57 | 5.30 | 16.8 | 0.257 | 0.1875 | 0.4 |
| 58 | 5.34 | 16.8 | 0.353 | 0.1651 | 1.0 |
| 59 | 5.38 | 16.8 | 0.376 | 0.1785 | 0.9 |
| 60 | 5.43 | 16.7 | 0.381 | 0.1749 | 1.1 |
| 61 | 5.47 | 16.7 | 0.326 | 0.1719 | 0.9 |
| 62 | 5.52 | 16.7 | 0.390 | 0.1668 | 1.2 |
| 63 | 5.59 | 16.7 | 0.314 | 0.1678 | 0.8 |
| 64 | 5.63 | 16.7 | 0.324 | 0.1732 | 1.0 |
| 65 | 5.70 | 16.6 | 0.408 | 0.1731 | 1.2 |
| 66 | 5.75 | 16.6 | 0.301 | 0.1783 | 0.8 |
| 67 | 5.84 | 16.6 | 0.485 | 0.1929 | 1.6 |
| 68 | 5.92 | 16.6 | 0.507 | 0.1902 | 1.6 |
| 69 | 6.01 | 16.5 | 0.347 | 0.1902 | 0.7 |
| 70 | 6.07 | 16.5 | 0.374 | 0.1911 | 0.9 |
| 71 | 6.17 | 16.4 | 0.362 | 0.2168 | 0.7 |
| 72 | 6.21 | 16.4 | 0.439 | 0.2210 | 1.2 |
| 73 | 6.29 | 16.4 | 0.305 | 0.2181 | 0.5 |
| 74 | 6.38 | 16.4 | 0.429 | 0.2004 | 1.1 |
| 75 | 6.52 | 16.3 | 0.359 | 0.2133 | 0.7 |
| 76 | 6.60 | 16.3 | 0.464 | 0.2107 | 1.2 |
| 77 | 6.71 | 16.2 | 0.285 | 0.2347 | 0.4 |
| 78 | 6.76 | 16.2 | 0.409 | 0.2448 | 0.9 |
| 79 | 6.85 | 16.1 | 0.404 | 0.2496 | 0.8 |
| 80 | 6.91 | 16.1 | 0.386 | 0.2452 | 0.7 |
| 81 | 6.98 | 16.1 | 0.482 | 0.2207 | 1.2 |
| 82 | 7.03 | 16.1 | 0.442 | 0.2191 | 1.2 |
| 83 | 7.11 | 16.0 | 0.418 | 0.2406 | 0.8 |
| 84 | 7.19 | 16.0 | 0.298 | 0.2472 | 0.4 |
| 85 | 7.32 | 15.9 | 0.434 | 0.2500 | 0.9 |
| 86 | 7.38 | 15.9 | 0.467 | 0.2414 | 1.1 |
| 87 | 7.54 | 15.8 | 0.451 | 0.2605 | 0.9 |
| 88 | 7.63 | 15.8 | 0.403 | 0.2540 | 0.7 |
| 89 | 7.72 | 15.7 | 0.457 | 0.2542 | 1.1 |
| 90 | 7.77 | 15.7 | 0.408 | 0.2644 | 0.9 |
| 91 | 7.84 | 15.7 | 0.267 | 0.2930 | 0.3 |
| 92 | 7.88 | 15.6 | 0.381 | 0.2782 | 0.7 |
| 93 | 7.99 | 15.6 | 0.367 | 0.3122 | 0.5 |
| 94 | 8.05 | 15.6 | 0.467 | 0.2738 | 0.9 |
| 95 | 8.15 | 15.5 | 0.450 | 0.2805 | 0.8 |
| 96 | 8.21 | 15.5 | 0.487 | 0.2820 | 1.0 |
| 97 | 8.30 | 15.4 | 0.286 | 0.2916 | 0.3 |
| 98 | 8.34 | 15.4 | 0.502 | 0.2854 | 1.1 |
| 99 | 8.43 | 15.3 | 0.318 | 0.2889 | 0.4 |
| 100 | 8.49 | 15.3 | 0.399 | 0.3059 | 0.7 |
| 101 | 8.61 | 15.3 | 0.410 | 0.3369 | 0.5 |
| 102 | 8.68 | 15.2 | 0.413 | 0.3262 | 0.5 |
| 103 | 8.81 | 15.1 | 0.492 | 0.3809 | 0.7 |
| 104 | 8.88 | 15.1 | 0.647 | 0.3661 | 1.3 |
| 105 | 9.02 | 15.0 | 0.468 | 0.3807 | 0.7 |
| 106 | 9.07 | 15.0 | 0.393 | 0.4008 | 0.5 |
| 107 | 9.15 | 15.0 | 0.453 | 0.3671 | 0.6 |
| 108 | 9.24 | 14.9 | 0.513 | 0.3830 | 0.7 |
| 109 | 9.36 | 14.8 | 0.585 | 0.3742 | 1.3 |
| 110 | 9.44 | 14.8 | 0.483 | 0.4021 | 0.6 |
| 111 | 9.55 | 14.7 | 0.666 | 0.4028 | 1.8 |
| 112 | 9.62 | 14.7 | 0.460 | 0.4090 | 0.6 |
| 113 | 9.76 | 14.6 | 0.342 | 0.3969 | 0.4 |
| 114 | 9.83 | 14.6 | 0.401 | 0.3798 | 0.5 |
| 115 | 9.95 | 14.5 | 0.495 | 0.3540 | 0.7 |
| 116 | 10.09 | 14.4 | 0.598 | 0.4108 | 0.8 |
| 117 | 10.29 | 14.3 | 0.566 | 0.4055 | 0.8 |
| 118 | 10.39 | 14.2 | 0.377 | 0.3539 | 0.5 |
| 119 | 10.55 | 14.1 | 0.434 | 0.3771 | 0.6 |
| 120 | 10.60 | 14.1 | 0.541 | 0.3678 | 0.7 |
| 121 | 10.72 | 14.0 | 0.470 | 0.3823 | 0.5 |
| 122 | 10.78 | 14.0 | 0.690 | 0.3691 | 1.7 |
| 123 | 10.97 | 13.9 | 0.430 | 0.3996 | 0.5 |
| 124 | 11.03 | 13.8 | 0.408 | 0.4145 | 0.4 |
| 125 | 11.13 | 13.8 | 0.407 | 0.4706 | 0.3 |
| 126 | 11.20 | 13.7 | 0.497 | 0.4603 | 0.6 |
| 127 | 11.32 | 13.7 | 0.257 | 0.4552 | 0.1 |
| 128 | 11.36 | 13.6 | 0.356 | 0.3951 | 0.5 |
| 129 | 11.42 | 13.6 | 0.283 | 0.4053 | 0.2 |
| 130 | 11.47 | 13.6 | 0.354 | 0.4098 | 0.3 |
| 131 | 11.56 | 13.5 | 0.368 | 0.3908 | 0.3 |
| 132 | 11.62 | 13.5 | 0.377 | 0.3784 | 0.4 |
| 133 | 11.74 | 13.4 | 0.380 | 0.3792 | 0.4 |
| 134 | 11.81 | 13.4 | 0.372 | 0.4106 | 0.4 |
| 135 | 11.87 | 13.3 | 0.447 | 0.3959 | 0.5 |
| 136 | 11.94 | 13.3 | 0.490 | 0.4240 | 0.5 |
| 137 | 12.18 | 13.1 | 0.550 | 0.4627 | 0.6 |
| 138 | 12.26 | 13.1 | 0.488 | 0.4492 | 0.5 |
| 139 | 12.39 | 13.0 | 0.548 | 0.4418 | 0.7 |
| 140 | 12.47 | 12.9 | 0.466 | 0.4343 | 0.5 |
| 141 | 12.63 | 12.8 | 0.496 | 0.4382 | 0.6 |
| 142 | 12.72 | 12.8 | 0.583 | 0.4388 | 0.7 |
| 143 | 12.80 | 12.7 | 0.533 | 0.4369 | 0.7 |
| 144 | 12.86 | 12.7 | 0.514 | 0.4356 | 0.5 |
| 145 | 12.97 | 12.6 | 0.470 | 0.4471 | 0.5 |
| 146 | 13.04 | 12.6 | 0.520 | 0.4492 | 0.5 |
| 147 | 13.14 | 12.5 | 0.590 | 0.4057 | 0.7 |
| 148 | 13.24 | 12.4 | 0.457 | 0.4216 | 0.5 |
| 149 | 13.48 | 12.3 | 0.448 | 0.4245 | 0.4 |
| 150 | 13.55 | 12.2 | 0.492 | 0.4163 | 0.7 |
| 151 | 13.70 | 12.1 | 0.301 | 0.4399 | 0.2 |
| 152 | 13.75 | 12.1 | 0.292 | 0.4414 | 0.2 |
| 153 | 13.91 | 12.0 | 0.454 | 0.4471 | 0.4 |
| 154 | 14.00 | 11.9 | 0.352 | 0.4271 | 0.3 |
| 155 | 14.15 | 11.8 | 0.341 | 0.4620 | 0.2 |
| 156 | 14.23 | 11.8 | 0.307 | 0.4702 | 0.2 |
| 157 | 14.36 | 11.7 | 0.518 | 0.4680 | 0.5 |
| 158 | 14.48 | 11.6 | 0.645 | 0.4497 | 0.9 |
| 159 | 14.71 | 11.5 | 0.437 | 0.3826 | 0.4 |
| 160 | 14.79 | 11.4 | 0.581 | 0.3766 | 0.7 |
| 161 | 15.03 | 11.2 | 0.843 | 0.4587 | 2.2 |
| 162 | 15.21 | 11.1 | 0.644 | 0.4786 | 0.7 |
| 163 | 15.46 | 11.0 | 0.810 | 0.4976 | 1.4 |
| 164 | 15.66 | 10.8 | 0.993 | 0.5411 | 1.5 |
| 165 | 15.99 | 10.6 | 0.731 | 0.4547 | 0.9 |
| 166 | 16.10 | 10.5 | 0.697 | 0.4895 | 1.0 |
| 167 | 16.30 | 10.4 | 0.864 | 0.5012 | 1.0 |
| 168 | 16.41 | 10.3 | 0.920 | 0.5426 | 1.2 |
| 169 | 16.66 | 10.2 | 0.680 | 0.5612 | 0.7 |
| 170 | 16.87 | 10.0 | 0.500 | 0.6256 | 0.3 |
| 171 | 16.99 | 10.0 | 0.460 | 0.5884 | 0.2 |
| 172 | 17.04 | 9.9 | 0.465 | 0.6034 | 0.2 |
| 173 | 17.51 | 9.6 | 0.427 | 0.4934 | 0.2 |
| 174 | 17.65 | 9.5 | 0.364 | 0.4602 | 0.2 |
| 175 | 17.99 | 9.3 | 0.513 | 0.4659 | 0.4 |
| 176 | 18.05 | 9.3 | 0.684 | 0.4571 | 0.8 |
| 177 | 18.29 | 9.1 | 0.850 | 0.4299 | 1.2 |
| 178 | 18.46 | 9.0 | 0.629 | 0.4048 | 0.7 |
| 179 | 18.89 | 8.8 | 0.990 | 0.4597 | 1.7 |
| 180 | 19.04 | 8.7 | 1.372 | 0.4689 | 2.9 |

The heat capacity comes to 2.68 MJ/(m³ K), and the last column to 1.00 W/(m K). The mean mode moves at 0.50 km/s and has a width of 0.26 THz, against a mean spacing between branches of 19.68/180 = 0.11 THz. Weighted by the particle conductivity, the median speed is 2.36 km/s, the median lifetime 5.6 ps and the median mean free path 19 nm.

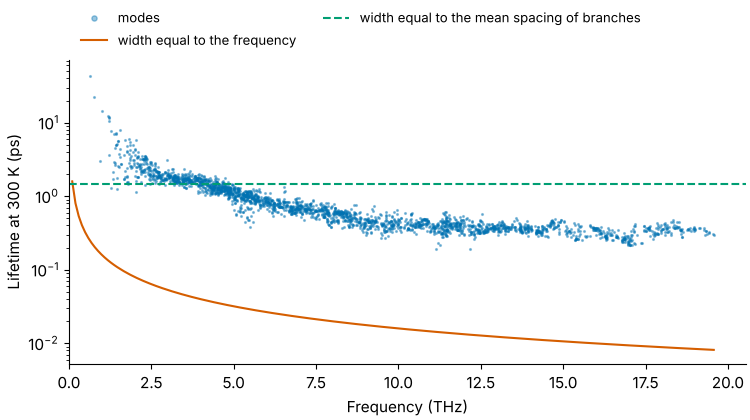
The lifetimes at 300 K of 2,500 modes of F1, picked at random from the mesh's distinct wave vectors. Modes below the dashed line overlap their neighbours, as do some above it where branches crowd. Below the solid line a mode would hardly oscillate, and none of those drawn lies there.

### The conductivity

Conductivities are in W/(m K). x, y and z are the Cartesian axes in which the conventional cell's unit vectors are a = (1.000, 0.000, 0.000), b = (0.000, 1.000, 0.000), c = (−0.226, 0.000, 0.974).

| T (K) | xx | yy | zz | yz | xz | xy | Mean as particles | Mean between branches | Mean in total | Width ÷ frequency, capped at 100%, mean by heat capacity |
| --- | --- | --- | --- | --- | --- | --- | --- | --- | --- | --- |
| 50 | 5.953 | 14.823 | 19.473 | 0.000 | −3.689 | 0.000 | 12.948 | 0.468 | 13.416 | 0.2% |
| 100 | 2.393 | 4.641 | 6.476 | 0.000 | −0.998 | 0.000 | 3.914 | 0.589 | 4.503 | 0.8% |
| 150 | 1.730 | 2.918 | 4.150 | 0.000 | −0.538 | 0.000 | 2.240 | 0.693 | 2.932 | 1.5% |
| 200 | 1.499 | 2.297 | 3.279 | 0.000 | −0.362 | 0.000 | 1.577 | 0.782 | 2.358 | 2.1% |
| 300 | 1.317 | 1.797 | 2.564 | 0.000 | −0.210 | 0.000 | 1.004 | 0.889 | 1.893 | 3.2% |
| 400 | 1.234 | 1.575 | 2.240 | 0.000 | −0.139 | 0.000 | 0.742 | 0.941 | 1.683 | 4.3% |
| 500 | 1.182 | 1.444 | 2.047 | 0.000 | −0.098 | 0.000 | 0.590 | 0.968 | 1.558 | 5.4% |
| 600 | 1.145 | 1.356 | 1.913 | 0.000 | −0.071 | 0.000 | 0.490 | 0.981 | 1.472 | 6.5% |
| 750 | 1.105 | 1.266 | 1.773 | 0.000 | −0.045 | 0.000 | 0.391 | 0.990 | 1.381 | 8.2% |
| 900 | 1.075 | 1.203 | 1.672 | 0.000 | −0.029 | 0.000 | 0.326 | 0.991 | 1.317 | 9.8% |

At 300 K the principal values are 1.28, 1.80 and 2.60, and the terms between branches give 47% of the mean. From 300 to 600 K the mean goes as T to the power −0.36, where particles with a classical heat capacity would give −1. The value at 50 K hangs on few modes, and is the least sure.

With the heat capacity C, the mean conductivity gives the diffusivity κ/C, which sets how fast a change of temperature spreads, and the effusivity √(κC), which sets how much heat a surface takes up.

| T (K) | κ (W/(m K)) | C (MJ/(m³ K)) | Diffusivity (mm²/s) | Effusivity (W √s/(m² K)) |
| --- | --- | --- | --- | --- |
| 100 | 4.50 | 1.27 | 3.55 | 2390 |
| 300 | 1.89 | 2.68 | 0.705 | 2250 |
| 600 | 1.47 | 3.06 | 0.482 | 2120 |

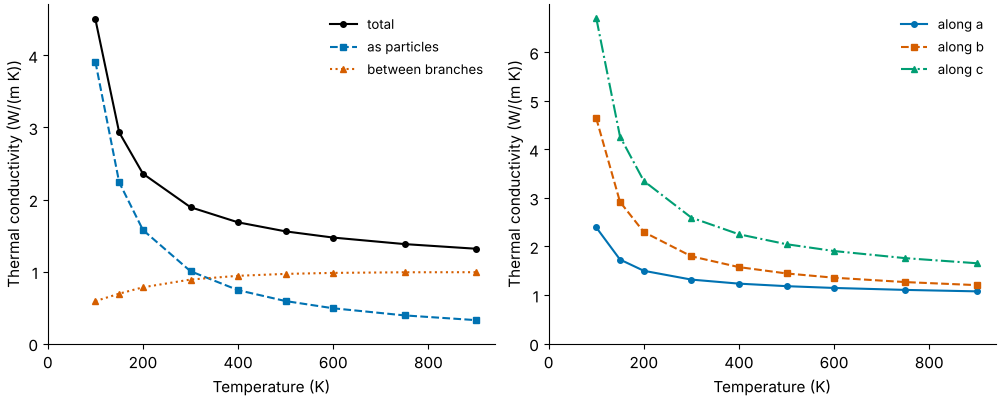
The lattice's thermal conductivity of F1, from the first run (on a mesh, with Lorentzian lines), as the mean over directions with its two parts (left), and in total along the conventional cell's axes (right).

### Which phonons carry it

| Frequency (THz) | Particle conductivity at 300 K (mW/(m K)) |
| --- | --- |
| 0.00 to 0.98 | 238.3 |
| 0.98 to 1.96 | 430.5 |
| 1.96 to 2.94 | 164.9 |
| 2.94 to 3.91 | 41.4 |
| 3.91 to 4.89 | 30.4 |
| 4.89 to 5.87 | 17.6 |
| 5.87 to 6.85 | 10.2 |
| 6.85 to 7.83 | 10.4 |
| 7.83 to 8.81 | 7.8 |
| 8.81 to 9.79 | 8.8 |
| 9.79 to 10.76 | 6.5 |
| 10.76 to 11.74 | 4.2 |
| 11.74 to 12.72 | 5.1 |
| 12.72 to 13.70 | 4.8 |
| 13.70 to 14.68 | 2.8 |
| 14.68 to 15.66 | 5.7 |
| 15.66 to 16.64 | 5.8 |
| 16.64 to 17.61 | 1.2 |
| 17.61 to 18.59 | 3.0 |
| 18.59 to 19.57 | 4.6 |

| Mean free path up to (nm) | Share of the particle conductivity |
| --- | --- |
| 0.24 | 1.7% |
| 0.48 | 6.1% |
| 0.96 | 12.7% |
| 1.9 | 19.2% |
| 3.9 | 26.9% |
| 7.7 | 34.9% |
| 15 | 47.0% |
| 31 | 55.2% |
| 62 | 70.5% |

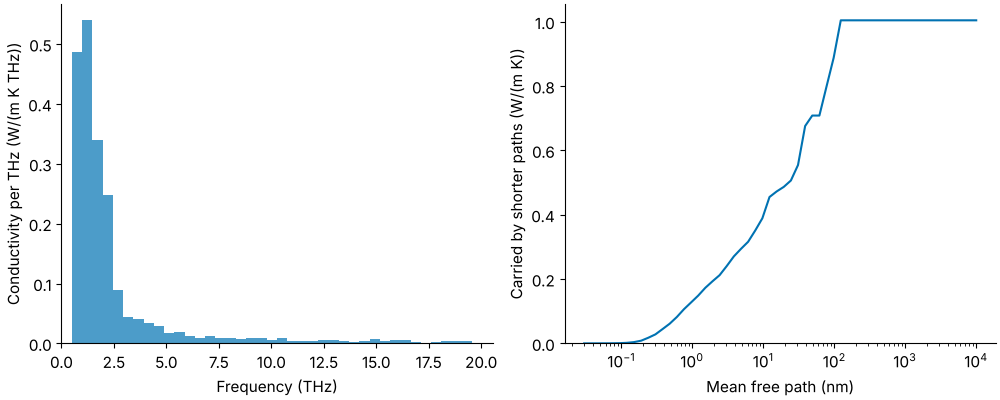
Which phonons of F1 carry the particle part of the conductivity at 300 K, by frequency (left) and accumulated over mean free path (right). Half of it comes from under 1.5 THz, and half from paths shorter than 19 nm.

Walls a distance L apart add a rate of about v/L to each mode. This is the mean conductivity with them, taking the terms between branches as unchanged, beside that of an isotopically pure crystal.

| T (K) | Large crystal | L = 10 nm | L = 30 nm | L = 100 nm | L = 1,000 nm | No isotopes |
| --- | --- | --- | --- | --- | --- | --- |
| 100 | 4.50 | 1.33 | 1.85 | 2.59 | 3.98 | 4.53 |
| 300 | 1.89 | 1.33 | 1.50 | 1.68 | 1.86 | 1.89 |
| 600 | 1.47 | 1.26 | 1.34 | 1.41 | 1.46 | 1.47 |

### Convergence

At 300 K, as means over directions in W/(m K):

| Run | Wave vectors | Range of the constants (Å) | As particles | Between branches | Total |
| --- | --- | --- | --- | --- | --- |
| Main | 48 | 5.17 | 1.004 | 0.889 | 1.893 |
| Coarser mesh | 24 | 5.17 | 0.776 | 0.839 | 1.615 |
| Coarser mesh and shorter range | 24 | 4.24 | 0.723 | 0.841 | 1.564 |

The conductivity of F1 by mesh, at 300 K in W/(m K):

| Run | Wave vectors | Of those, on the line through Γ along the cell's longest repeat | Along that repeat | Along a | Along b | Along c | Mean | Largest share of the particle part in one mode and its images |
| --- | --- | --- | --- | --- | --- | --- | --- | --- |
| Main | 48 | 2 | 1.29 | 1.32 | 1.80 | 2.59 | 1.89 | 9% |
| Second run | 90 | 6 | 2.18 | 2.09 | 1.59 | 2.52 | 2.10 | 10% |
| Third run | 252 | 4 | 1.71 | 1.70 | 1.87 | 2.86 | 2.15 | 4% |

The bar below also uses the test against r²SCAN+rVV10 that was made for the thermal expansion, in which the potential's harmonic forces were 1.00 times DFT's, and its anharmonic ones 1.00 times.

The runs' differences give an error bar on the mean at 300 K. Where the finer mesh gives more, what a mesh misses is taken to go as its spacing. The particle part goes as the harmonic constants to the power 3.5, over the square of the cubic ones, and the coherence roughly as the root of the harmonic ones. Scaling each set to match DFT's forces gives the last two rows.

| Source | Arithmetic | Change (W/(m K)) |
| --- | --- | --- |
| Mesh, carried on to an endless one | (1.893 − 1.615)/(∛(48/24) − 1) | 1.070 |
| Range of the constants | 1.564 − 1.615 | −0.051 |
| The potential against DFT, in the particle part | 1.004 × (1.00²/1.00^3.5 − 1) | 0.000 |
| The potential against DFT, in the coherence | 0.889 × (1/√1.00 − 1) | 0.000 |

The root of the sum of their squares is 1.071 W/(m K).

A finite mesh misses the longest sound waves, and relaxation times treat collisions that keep the crystal momentum as if they resisted the flow. Both tend to make the value too low, and leaving out four-phonon scattering and defects makes it too high.

## The polymorph's values

At 300 K the mean is 1.9 ± 1.1 W/(m K). That bar is the mean's alone, and covers the mesh and the range of the third-order constants, and the potential's difference from DFT. It doesn't cover the harmonic supercell's size, four-phonon scattering, the shift of frequencies with temperature or defects, which may matter more.

At 300 K F1 conducts 1.32, 1.80 and 2.59 W/(m K) along its conventional axes a, b and c. Half of its particle part comes from mean free paths under 19 nm, and grains of 30 nm would bring the mean down to 1.50 W/(m K).

A screw axis or glide plane pairs bands on the zone's faces. Where the mesh has points there, their heat can be counted as coherence, so that share may be too high and the particle part too low. The total is hardly affected, but the figures for grains and free paths rest on the particle part. The main mesh of F1 misses the sound waves that run straight along the cell's longest repeat. It gives 1.29 W/(m K) that way at 300 K, against 2.18 on 90 wave vectors and 1.71 on 252 wave vectors, which include them, and the mean goes from 1.89 to 2.10 and 2.15. A mesh that is fine along that line and coarse across it can overstate those waves instead. The bar doesn't cover this, and the anisotropy and the course with temperature in that direction are no surer than these differences. In F1 a coarser mesh changes the value at 300 K by −15%, so it isn't converged to better than that. For Mg in F1 46% of the rms force isn't harmonic at 600 K, so that element's motion is rough from there. No separate long-range electric term is added to the phonons, so the splitting of longitudinal from transverse optical modes is missing at Γ and rough near it. The values are for a perfect crystal, and assume that the phase survives at each temperature.

## Warnings and later runs

These are from the report's output for this calculation, and apply here too.

The mesh misses the longest sound waves, which its part of the bar doesn't cover.
